# Thermal expansion and heat capacity: VBSO3, polymorph S2

The nominal charges in VBSO3 are V +5, B +3, S -2 and O -2.

The phonons here are calculated in the learned interatomic potential that was used for the structure search.

A harmonic crystal doesn't expand. A real one does because its frequencies change with strain, so that straining it can lower the phonons' free energy at the cost of some elastic energy. Two routes are taken. The first expands to first order about the static structure, which gives every direction. The second finds the least of the free energy over several volumes, which also gives the bulk modulus against temperature, but it keeps the static shape of the cell at each volume. Neither includes the change of frequency that the phonons' own amplitudes bring.

## Polymorph S2

The structure (P-1, 24 atoms) was taken from DFT and relaxed again in the learned potential, since phonons need a structure at rest in the forces that are used. Its volume went from 12.244 to 12.283 Å³ per atom, a change of 0.3%, and the furthest that an atom moved within the cell was 0.105 Å. The conventional cell is then a = 5.972, b = 6.411 and c = 8.371 Å, with α = 91.2°, β = 101.2° and γ = 109.6°.

The force constants come from moving each of the 24 atoms of the primitive cell by ±0.02 Å along three axes, in a supercell of 3120 atoms whose shortest repeat is 36.3 Å. On a mesh of 10×10×8 wave vectors, which avoids Γ, the frequencies reach 42.55 THz and average 14.98 THz. The lowest is 0.45 THz, so none is imaginary.

The mesh's modes are spread as follows, per atom of the crystal. Each mode is divided among the elements by their shares of its kinetic energy.

| Frequency (THz) | All | B | O | S | V |
| --- | --- | --- | --- | --- | --- |
| 0.00 to 1.42 | 0.0079 | 0.0006 | 0.0027 | 0.0018 | 0.0028 |
| 1.42 to 2.84 | 0.0933 | 0.0046 | 0.0276 | 0.0418 | 0.0194 |
| 2.84 to 4.26 | 0.2616 | 0.0120 | 0.1021 | 0.1029 | 0.0445 |
| 4.26 to 5.67 | 0.2461 | 0.0102 | 0.1131 | 0.0516 | 0.0713 |
| 5.67 to 7.09 | 0.1946 | 0.0113 | 0.0964 | 0.0325 | 0.0544 |
| 7.09 to 8.51 | 0.2636 | 0.0114 | 0.1175 | 0.0960 | 0.0386 |
| 8.51 to 9.93 | 0.2519 | 0.0072 | 0.1101 | 0.0573 | 0.0772 |
| 9.93 to 11.35 | 0.1907 | 0.0062 | 0.0725 | 0.0299 | 0.0821 |
| 11.35 to 12.77 | 0.1521 | 0.0098 | 0.1132 | 0.0021 | 0.0270 |
| 12.77 to 14.18 | 0.1381 | 0.0111 | 0.0996 | 0.0006 | 0.0268 |
| 14.18 to 15.60 | 0.1167 | 0.0115 | 0.0905 | 0.0007 | 0.0140 |
| 15.60 to 17.02 | 0.0303 | 0.0050 | 0.0220 | 0.0006 | 0.0028 |
| 17.02 to 18.44 | 0.2197 | 0.0216 | 0.1047 | 0.0818 | 0.0116 |
| 18.44 to 19.86 | 0.0554 | 0.0105 | 0.0419 | 0.0001 | 0.0029 |
| 19.86 to 21.28 | 0.1015 | 0.0543 | 0.0444 | 0.0001 | 0.0026 |
| 21.28 to 22.69 | 0.0931 | 0.0636 | 0.0287 | 0.0001 | 0.0007 |
| 24.11 to 25.53 | 0.0261 | 0.0043 | 0.0211 | 0.0000 | 0.0007 |
| 25.53 to 26.95 | 0.0577 | 0.0092 | 0.0463 | 0.0000 | 0.0022 |
| 26.95 to 28.37 | 0.0828 | 0.0015 | 0.0646 | 0.0000 | 0.0167 |
| 28.37 to 29.79 | 0.0657 | 0.0163 | 0.0489 | 0.0000 | 0.0006 |
| 29.79 to 31.20 | 0.0176 | 0.0035 | 0.0139 | 0.0000 | 0.0003 |
| 35.46 to 36.88 | 0.1025 | 0.0702 | 0.0319 | 0.0000 | 0.0003 |
| 36.88 to 38.30 | 0.0441 | 0.0318 | 0.0121 | 0.0000 | 0.0002 |
| 38.30 to 39.71 | 0.0201 | 0.0145 | 0.0055 | 0.0000 | 0.0001 |
| 39.71 to 41.13 | 0.0847 | 0.0451 | 0.0394 | 0.0000 | 0.0002 |
| 41.13 to 42.55 | 0.0820 | 0.0526 | 0.0292 | 0.0000 | 0.0002 |

### Heat capacity and entropy

With x = hν/kT, a mode adds k·x²eˣ/(eˣ − 1)² to the heat capacity, k[x/(eˣ − 1) − ln(1 − e⁻ˣ)] to the entropy, and hν/2 + kT ln(1 − e⁻ˣ) to the free energy. These are averaged over the mesh, and given per atom. The mean square frequency is 345.39 THz², which corresponds to a Debye temperature of (h/k)·√(5⟨ν²⟩/3) = 1151 K.

| T (K) | Free energy (meV) | Energy (meV) | Entropy (k) | Cv (k) | Cv (J/(g K)) |
| --- | --- | --- | --- | --- | --- |
| 0 | 92.94 | 92.94 | 0.0000 | 0.0000 | 0.0000 |
| 30 | 92.93 | 92.99 | 0.0250 | 0.0786 | 0.0277 |
| 40 | 92.89 | 93.09 | 0.0585 | 0.1614 | 0.0568 |
| 50 | 92.82 | 93.27 | 0.1047 | 0.2577 | 0.0907 |
| 75 | 92.44 | 94.11 | 0.2579 | 0.5167 | 0.1818 |
| 100 | 91.69 | 95.49 | 0.4414 | 0.7679 | 0.2701 |
| 125 | 90.53 | 97.40 | 0.6376 | 0.9947 | 0.3499 |
| 150 | 88.94 | 99.76 | 0.8370 | 1.1942 | 0.4201 |
| 200 | 84.49 | 105.64 | 1.2274 | 1.5209 | 0.5350 |
| 250 | 78.40 | 112.76 | 1.5950 | 1.7727 | 0.6236 |
| 300 | 70.78 | 120.84 | 1.9364 | 1.9706 | 0.6933 |
| 350 | 61.75 | 129.68 | 2.2525 | 2.1289 | 0.7489 |
| 400 | 51.40 | 139.14 | 2.5454 | 2.2570 | 0.7940 |
| 450 | 39.84 | 149.10 | 2.8175 | 2.3616 | 0.8308 |
| 500 | 27.15 | 159.47 | 3.0709 | 2.4476 | 0.8610 |
| 600 | −1.33 | 181.15 | 3.5294 | 2.5781 | 0.9069 |
| 700 | −33.52 | 203.79 | 3.9341 | 2.6697 | 0.9392 |
| 800 | −69.01 | 227.09 | 4.2952 | 2.7358 | 0.9624 |
| 900 | −107.45 | 250.89 | 4.6203 | 2.7845 | 0.9796 |
| 1000 | −148.55 | 275.05 | 4.9157 | 2.8214 | 0.9925 |

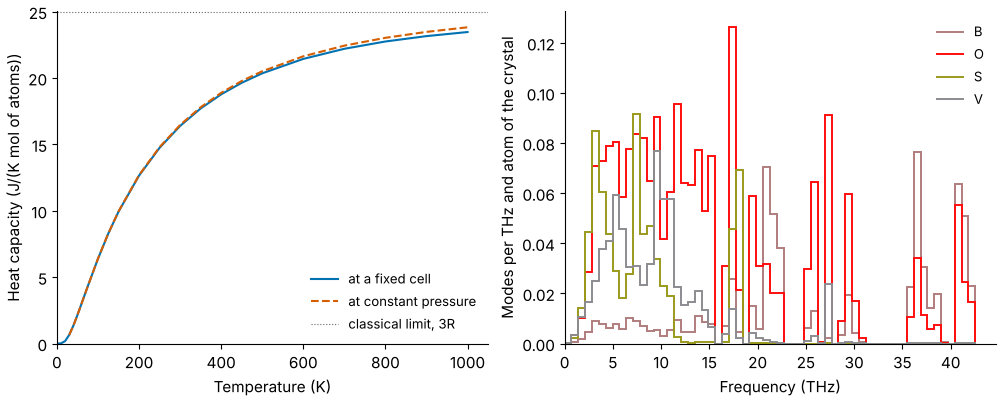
The lattice's heat capacity in S2 (left), and the density of the phonons from which it comes, divided among the elements by their shares of each mode's kinetic energy (right).

### Stiffness

The cell was strained by ±0.6% in each of the six Voigt directions, with shears as engineering strains, and its atoms were relaxed each time. x, y and z are the Cartesian axes in which the conventional cell's unit vectors are a = (1.000, −0.001, 0.006), b = (−0.335, 0.942, −0.010), c = (−0.199, −0.084, 0.976). Stresses are in GPa, and positive in tension.

| Strain | xx | yy | zz | yz | xz | xy | Energy (meV/atom) | Largest shift (Å) |
| --- | --- | --- | --- | --- | --- | --- | --- | --- |
| +xx | 1.226 | 0.217 | 0.167 | 0.011 | 0.108 | −0.009 | 0.286 | 0.025 |
| −xx | −1.213 | −0.218 | −0.179 | −0.012 | −0.118 | 0.008 | 0.279 | 0.026 |
| +yy | 0.213 | 1.163 | 0.116 | −0.052 | −0.013 | −0.004 | 0.272 | 0.026 |
| −yy | −0.223 | −1.256 | −0.120 | 0.059 | 0.019 | −0.007 | 0.286 | 0.029 |
| +zz | 0.165 | 0.113 | 0.672 | −0.067 | −0.059 | −0.027 | 0.160 | 0.015 |
| −zz | −0.180 | −0.123 | −0.692 | 0.066 | 0.055 | 0.031 | 0.162 | 0.015 |
| +yz | 0.011 | −0.057 | −0.066 | 0.138 | 0.003 | 0.037 | 0.036 | 0.010 |
| −yz | −0.012 | 0.055 | 0.067 | −0.139 | −0.004 | −0.037 | 0.036 | 0.010 |
| +xz | 0.112 | −0.017 | −0.057 | 0.004 | 0.153 | −0.016 | 0.039 | 0.009 |
| −xz | −0.114 | 0.015 | 0.056 | −0.003 | −0.153 | 0.017 | 0.039 | 0.009 |
| +xy | −0.007 | 0.001 | −0.028 | 0.037 | −0.017 | 0.357 | 0.086 | 0.006 |
| −xy | 0.010 | −0.004 | 0.030 | −0.037 | 0.016 | −0.356 | 0.086 | 0.006 |

Each column of the stiffness is the difference between two such stresses over 0.012. So C₁₁ = (1.226 − (−1.213))/0.012 = 203.3 GPa. Making the matrix symmetric and giving it the relaxed structure's symmetry changes no entry by more than 0.1 GPa.

| C (GPa) | xx | yy | zz | yz | xz | xy |
| --- | --- | --- | --- | --- | --- | --- |
| xx | 203.3 | 36.2 | 28.8 | 1.9 | 18.8 | −1.4 |
| yy | 36.2 | 201.6 | 19.7 | −9.3 | −2.7 | 0.3 |
| zz | 28.8 | 19.7 | 113.7 | −11.1 | −9.5 | −4.8 |
| yz | 1.9 | −9.3 | −11.1 | 23.1 | 0.6 | 6.2 |
| xz | 18.8 | −2.7 | −9.5 | 0.6 | 25.5 | −2.8 |
| xy | −1.4 | 0.3 | −4.8 | 6.2 | −2.8 | 59.4 |

Its least eigenvalue is 19.9 GPa, so it resists every strain. Its inverse is the compliance S, and one over the sum of S's upper left nine entries is the static bulk modulus under even pressure, 67.5 GPa.

### Grüneisen parameters

The force constants were calculated again in each of the twelve strained cells. A mode with eigenvector e and angular frequency ω then has γᵢ = −⟨e|∂D/∂εᵢ|e⟩/(2ω²) = −∂ln ω/∂εᵢ, where D is the dynamical matrix, and its volume parameter is the mean of γ along x, y and z. The optical modes at Γ are these. Modes within 0.005 THz share their mean. No separate long-range electric term is added to the phonons, so the splitting of longitudinal from transverse optical modes is missing at Γ and rough near it.

| Mode | THz | Mostly | γ xx | γ yy | γ zz | γ volume |
| --- | --- | --- | --- | --- | --- | --- |
| 4 | 1.84 | S 85% | 2.83 | −2.56 | −2.15 | −0.63 |
| 5 | 2.94 | O 61% | −1.01 | 1.55 | −0.43 | 0.04 |
| 6 | 3.28 | S 48% | −1.40 | 2.37 | 1.42 | 0.80 |
| 7 | 3.37 | S 73% | 1.98 | 2.13 | 0.23 | 1.45 |
| 8 | 3.58 | O 52% | −0.34 | 2.07 | 1.85 | 1.19 |
| 9 | 3.78 | V 39% | 0.70 | 2.16 | 0.63 | 1.16 |
| 10 | 4.21 | O 64% | 0.73 | −0.94 | 0.16 | −0.02 |
| 11 | 4.21 | S 72% | 0.63 | 1.15 | −0.11 | 0.56 |
| 12 | 4.52 | V 44% | 2.40 | 1.15 | −0.41 | 1.05 |
| 13 | 4.92 | O 62% | −0.67 | 1.70 | 0.97 | 0.66 |
| 14 | 4.96 | O 87% | 2.58 | 0.44 | −0.37 | 0.88 |
| 15 | 5.52 | V 52% | 0.60 | 0.11 | 0.57 | 0.43 |
| 16 | 6.03 | V 56% | 0.17 | −0.14 | −0.07 | −0.01 |
| 17 | 6.13 | O 52% | 0.70 | 1.41 | 0.74 | 0.95 |
| 18 | 6.83 | O 56% | 1.64 | −0.11 | 1.18 | 0.90 |
| 19 | 6.98 | S 48% | −0.07 | 2.26 | 0.22 | 0.80 |
| 20 | 7.16 | O 68% | 1.29 | −0.02 | 0.51 | 0.59 |
| 21 | 7.26 | O 67% | −0.38 | 1.49 | 0.68 | 0.60 |
| 22 | 7.59 | S 38% | −0.26 | 4.17 | 0.24 | 1.38 |
| 23 | 7.77 | S 73% | 0.83 | 0.44 | 0.99 | 0.75 |
| 24 | 8.01 | S 48% | 0.60 | 0.42 | 2.31 | 1.11 |
| 25 | 8.18 | O 53% | 0.35 | 0.71 | 0.63 | 0.56 |
| 26 | 8.22 | O 39% | 0.08 | 0.34 | 0.56 | 0.33 |
| 27 | 8.55 | O 73% | 0.37 | 2.58 | 0.22 | 1.05 |
| 28 | 8.90 | O 46% | 0.43 | 0.31 | 0.59 | 0.44 |
| 29 | 9.31 | S 42% | 0.13 | −0.06 | 1.49 | 0.52 |
| 30 | 9.36 | O 66% | −0.25 | 0.34 | 0.28 | 0.12 |
| 31 | 9.69 | V 72% | 0.78 | 2.78 | 0.99 | 1.52 |
| 32 | 9.86 | O 50% | 0.30 | 0.19 | 0.93 | 0.47 |
| 33 | 10.09 | V 70% | 0.91 | 3.28 | 0.83 | 1.67 |
| 34 | 10.16 | S 38% | 0.31 | 0.62 | 0.93 | 0.62 |
| 35 | 10.83 | V 45% | 0.23 | 0.59 | 1.13 | 0.65 |
| 36 | 11.10 | V 55% | 0.31 | 0.21 | 1.21 | 0.58 |
| 37 | 11.31 | O 77% | 0.92 | −0.20 | 1.98 | 0.90 |
| 38 | 11.60 | O 78% | 0.65 | −0.04 | 1.18 | 0.60 |
| 39 | 12.57 | O 77% | −0.29 | 0.32 | 0.90 | 0.31 |
| 40 | 12.72 | O 79% | −0.01 | 0.09 | 1.25 | 0.44 |
| 41 | 13.00 | O 71% | 1.50 | 0.78 | 0.12 | 0.80 |
| 42 | 13.33 | O 80% | 1.34 | 0.62 | 0.80 | 0.92 |
| 43 | 13.90 | O 72% | 2.15 | 0.29 | 0.52 | 0.99 |
| 44 | 14.11 | O 61% | 2.18 | −0.03 | 0.54 | 0.90 |
| 45 | 15.04 | O 80% | 0.80 | 0.87 | 0.14 | 0.60 |
| 46 | 15.26 | O 88% | 0.51 | 0.84 | 0.35 | 0.57 |
| 47 | 16.99 | O 72% | 0.42 | 0.45 | −0.12 | 0.25 |
| 48 | 17.37 | O 73% | 0.68 | 0.93 | −0.18 | 0.48 |
| 49 | 17.44 | S 92% | −0.06 | 0.18 | 0.40 | 0.17 |
| 50 | 17.61 | O 77% | 0.19 | 0.56 | 0.07 | 0.27 |
| 51 | 17.70 | O 69% | 0.33 | 0.75 | −0.03 | 0.35 |
| 52 | 18.40 | S 98% | −0.08 | 0.06 | 0.41 | 0.13 |
| 53 | 19.55 | O 78% | 0.65 | 0.42 | −0.06 | 0.34 |
| 54 | 19.66 | O 82% | 0.67 | 0.32 | 0.01 | 0.33 |
| 55 | 20.85 | B 74% | 0.24 | −0.28 | −0.06 | −0.04 |
| 56 | 21.16 | B 65% | −0.08 | 0.21 | 0.03 | 0.05 |
| 57 | 21.66 | B 73% | 0.16 | −0.29 | −0.10 | −0.08 |
| 58 | 22.14 | B 69% | −0.03 | 0.25 | 0.02 | 0.08 |
| 59 | 25.35 | O 81% | 0.41 | 0.47 | 0.09 | 0.32 |
| 60 | 25.97 | O 81% | 0.39 | 0.47 | 0.09 | 0.32 |
| 61 | 26.98 | O 79% | −0.06 | −0.66 | 0.28 | −0.15 |
| 62 | 27.00 | O 78% | −0.02 | −0.58 | 0.26 | −0.11 |
| 63 | 29.30 | O 74% | 0.94 | 0.25 | 0.06 | 0.41 |
| 64 | 29.33 | O 73% | 1.03 | 0.14 | −0.05 | 0.37 |
| 65 | 35.86 | B 67% | 0.75 | 0.39 | −0.05 | 0.36 |
| 66 | 36.38 | B 66% | 0.77 | 0.42 | −0.16 | 0.35 |
| 67 | 36.69 | B 73% | 0.97 | 0.40 | 0.10 | 0.49 |
| 68 | 37.39 | B 72% | 0.90 | 0.44 | 0.09 | 0.48 |
| 69 | 40.59 | O 57% | 0.57 | 0.48 | −0.11 | 0.31 |
| 70 | 40.72 | O 53% | 0.54 | 0.38 | −0.17 | 0.25 |
| 71 | 41.09 | B 70% | 0.36 | 0.61 | 0.11 | 0.36 |
| 72 | 41.24 | B 75% | 0.36 | 0.50 | 0.07 | 0.31 |

Over the whole mesh, with the branches numbered by frequency at each wave vector:

| Branch | Range (THz) | Mean γ | Its standard deviation | Heat capacity at 300 K (k) | Mostly |
| --- | --- | --- | --- | --- | --- |
| 1 | 0.45 to 2.76 | 0.16 | 0.53 | 0.991 | S 39% |
| 2 | 0.49 to 2.99 | 0.64 | 0.41 | 0.987 | S 45% |
| 3 | 0.74 to 3.46 | 0.76 | 0.53 | 0.983 | S 41% |
| 4 | 1.99 to 3.52 | 0.76 | 0.45 | 0.980 | S 50% |
| 5 | 2.60 to 3.66 | 0.90 | 0.43 | 0.977 | S 44% |
| 6 | 3.07 to 3.90 | 0.87 | 0.38 | 0.974 | O 41% |
| 7 | 3.39 to 4.08 | 0.98 | 0.43 | 0.971 | O 39% |
| 8 | 3.52 to 4.33 | 0.83 | 0.45 | 0.968 | O 41% |
| 9 | 3.65 to 4.56 | 0.83 | 0.37 | 0.964 | S 38% |
| 10 | 4.08 to 4.71 | 0.66 | 0.44 | 0.959 | O 47% |
| 11 | 4.25 to 5.09 | 0.67 | 0.36 | 0.954 | O 49% |
| 12 | 4.53 to 5.29 | 0.76 | 0.25 | 0.950 | O 49% |
| 13 | 4.90 to 5.50 | 0.76 | 0.26 | 0.945 | O 49% |
| 14 | 4.96 to 5.72 | 0.64 | 0.30 | 0.940 | O 45% |
| 15 | 5.29 to 6.03 | 0.61 | 0.33 | 0.934 | O 44% |
| 16 | 5.48 to 6.32 | 0.63 | 0.31 | 0.928 | O 44% |
| 17 | 5.56 to 6.59 | 0.59 | 0.33 | 0.921 | O 46% |
| 18 | 6.40 to 6.94 | 0.66 | 0.31 | 0.911 | O 56% |
| 19 | 6.69 to 7.16 | 0.69 | 0.31 | 0.904 | O 50% |
| 20 | 6.86 to 7.30 | 0.53 | 0.29 | 0.899 | O 47% |
| 21 | 7.12 to 7.59 | 0.49 | 0.22 | 0.893 | S 43% |
| 22 | 7.32 to 7.81 | 0.76 | 0.19 | 0.888 | S 52% |
| 23 | 7.44 to 7.93 | 0.80 | 0.23 | 0.883 | O 40% |
| 24 | 7.63 to 8.28 | 0.78 | 0.23 | 0.875 | O 53% |
| 25 | 8.01 to 8.62 | 0.70 | 0.17 | 0.866 | O 55% |
| 26 | 8.18 to 8.77 | 0.69 | 0.14 | 0.860 | O 46% |
| 27 | 8.40 to 8.96 | 0.80 | 0.19 | 0.853 | O 45% |
| 28 | 8.76 to 9.22 | 0.74 | 0.25 | 0.844 | O 44% |
| 29 | 9.05 to 9.46 | 0.70 | 0.27 | 0.835 | O 43% |
| 30 | 9.30 to 9.68 | 0.73 | 0.36 | 0.829 | O 46% |
| 31 | 9.41 to 9.89 | 0.86 | 0.33 | 0.822 | O 43% |
| 32 | 9.66 to 10.23 | 0.89 | 0.33 | 0.815 | V 43% |
| 33 | 9.89 to 10.74 | 0.76 | 0.25 | 0.804 | V 46% |
| 34 | 10.11 to 10.90 | 0.75 | 0.18 | 0.797 | V 47% |
| 35 | 10.60 to 11.04 | 0.65 | 0.08 | 0.784 | V 45% |
| 36 | 10.73 to 11.49 | 0.65 | 0.09 | 0.776 | O 43% |
| 37 | 11.14 to 11.67 | 0.70 | 0.12 | 0.763 | O 72% |
| 38 | 11.25 to 12.07 | 0.60 | 0.07 | 0.754 | O 77% |
| 39 | 11.67 to 12.71 | 0.59 | 0.09 | 0.739 | O 73% |
| 40 | 12.05 to 12.96 | 0.56 | 0.11 | 0.726 | O 78% |
| 41 | 12.96 to 13.34 | 0.81 | 0.06 | 0.700 | O 75% |
| 42 | 13.24 to 13.89 | 0.71 | 0.06 | 0.685 | O 73% |
| 43 | 13.70 to 14.38 | 0.89 | 0.16 | 0.669 | O 70% |
| 44 | 14.05 to 14.70 | 0.83 | 0.09 | 0.658 | O 64% |
| 45 | 14.60 to 15.22 | 0.61 | 0.08 | 0.635 | O 81% |
| 46 | 15.01 to 15.57 | 0.50 | 0.05 | 0.620 | O 84% |
| 47 | 16.41 to 17.37 | 0.33 | 0.08 | 0.560 | O 71% |
| 48 | 16.62 to 17.56 | 0.37 | 0.07 | 0.553 | O 70% |
| 49 | 17.21 to 17.63 | 0.27 | 0.05 | 0.543 | O 60% |
| 50 | 17.42 to 17.80 | 0.26 | 0.05 | 0.537 | O 49% |
| 51 | 17.50 to 17.87 | 0.29 | 0.05 | 0.532 | O 52% |
| 52 | 18.38 to 18.43 | 0.13 | 0.01 | 0.508 | S 98% |
| 53 | 19.52 to 19.70 | 0.26 | 0.04 | 0.467 | O 75% |
| 54 | 19.66 to 20.37 | 0.30 | 0.02 | 0.455 | O 78% |
| 55 | 20.84 to 21.11 | −0.01 | 0.03 | 0.423 | B 70% |
| 56 | 21.02 to 21.58 | 0.06 | 0.04 | 0.415 | B 66% |
| 57 | 21.59 to 21.89 | −0.07 | 0.03 | 0.399 | B 72% |
| 58 | 22.03 to 22.34 | 0.10 | 0.01 | 0.386 | B 65% |
| 59 | 25.22 to 25.70 | 0.33 | 0.01 | 0.292 | O 80% |
| 60 | 25.60 to 26.01 | 0.31 | 0.01 | 0.283 | O 80% |
| 61 | 26.94 to 27.12 | −0.11 | 0.02 | 0.254 | O 78% |
| 62 | 27.00 to 27.24 | −0.11 | 0.02 | 0.252 | O 78% |
| 63 | 28.89 to 29.57 | 0.42 | 0.01 | 0.207 | O 74% |
| 64 | 29.36 to 30.65 | 0.38 | 0.05 | 0.196 | O 77% |
| 65 | 35.87 to 36.33 | 0.35 | 0.02 | 0.104 | B 68% |
| 66 | 36.07 to 36.74 | 0.34 | 0.02 | 0.101 | B 67% |
| 67 | 36.55 to 37.54 | 0.48 | 0.02 | 0.095 | B 73% |
| 68 | 37.45 to 39.05 | 0.41 | 0.04 | 0.083 | B 72% |
| 69 | 40.58 to 40.81 | 0.29 | 0.02 | 0.063 | O 51% |
| 70 | 40.68 to 41.09 | 0.30 | 0.03 | 0.062 | B 57% |
| 71 | 41.08 to 41.82 | 0.32 | 0.02 | 0.058 | B 68% |
| 72 | 41.22 to 42.55 | 0.28 | 0.04 | 0.055 | B 60% |

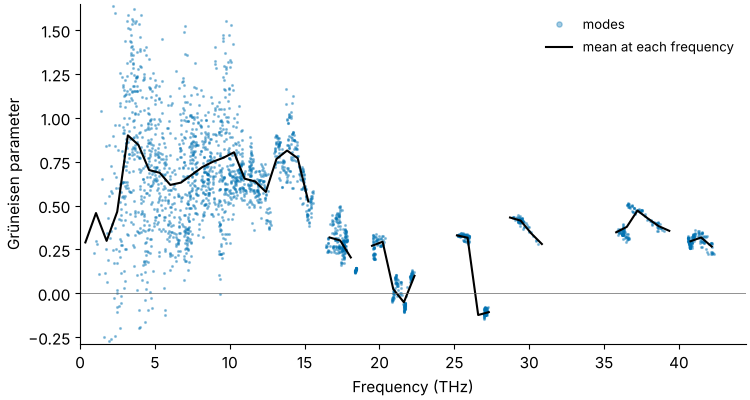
The volume Grüneisen parameters of 2,500 modes of S2 picked at random from the mesh, of which 15 lie outside the plot. A positive one softens as the crystal swells. Modes with a negative one hold 3.8% of the heat capacity at 300 K.

### Expansion to first order

Warming at a fixed cell builds up a thermal pressure, positive in compression, whose slope with temperature is Σ c·γᵢ/V over the modes, where c is a mode's heat capacity. Letting the cell yield turns that into α = S·Σ c·γ/V. At 300 K, Cv = 1.9706 k per atom and V = 12.283 Å³ per atom, so Cv/V = 2.2150 MPa/K.

| Direction | γ, weighted by heat capacity | Thermal pressure's slope (MPa/K) | α (10⁻⁶/K) |
| --- | --- | --- | --- |
| xx | 0.449 | 0.995 | 0.91 |
| yy | 0.887 | 1.965 | 9.15 |
| zz | 0.538 | 1.192 | 10.47 |
| yz | 0.027 | 0.059 | 10.47 |
| xz | 0.049 | 0.109 | 8.42 |
| xy | 0.046 | 0.103 | 1.86 |

The first three add up to a volume coefficient of 20.5×10⁻⁶/K, and the shears are engineering strains. The tensor's principal values are −0.8, 5.3, 16.1×10⁻⁶/K. Zero-point motion alone swells the static cell by 0.67% in volume. The heat capacity at constant pressure adds T·V·α·C·α, which is 0.0088 k per atom at 300 K.

| T (K) | γ = αBV/Cv | α along a (10⁻⁶/K) | along b | along c | α volume | Volume over the static one (%) | Cp (J/(K mol of atoms)) |
| --- | --- | --- | --- | --- | --- | --- | --- |
| 30 | 0.705 | −0.30 | 0.37 | 0.23 | 0.92 | 0.666 | 0.654 |
| 40 | 0.739 | −0.50 | 0.82 | 0.50 | 1.99 | 0.668 | 1.342 |
| 50 | 0.744 | −0.64 | 1.36 | 0.80 | 3.19 | 0.670 | 2.143 |
| 75 | 0.735 | −0.77 | 2.76 | 1.74 | 6.33 | 0.682 | 4.299 |
| 100 | 0.726 | −0.70 | 3.94 | 2.85 | 9.29 | 0.702 | 6.391 |
| 125 | 0.716 | −0.52 | 4.86 | 3.95 | 11.86 | 0.728 | 8.282 |
| 150 | 0.703 | −0.29 | 5.56 | 4.88 | 13.97 | 0.761 | 9.948 |
| 200 | 0.674 | 0.18 | 6.54 | 6.24 | 17.07 | 0.839 | 12.681 |
| 250 | 0.648 | 0.60 | 7.16 | 7.09 | 19.12 | 0.930 | 14.793 |
| 300 | 0.626 | 0.96 | 7.57 | 7.62 | 20.53 | 1.029 | 16.458 |
| 350 | 0.608 | 1.26 | 7.86 | 7.96 | 21.56 | 1.134 | 17.794 |
| 400 | 0.594 | 1.52 | 8.07 | 8.18 | 22.33 | 1.244 | 18.879 |
| 450 | 0.583 | 1.75 | 8.24 | 8.34 | 22.92 | 1.357 | 19.769 |
| 500 | 0.574 | 1.93 | 8.37 | 8.44 | 23.39 | 1.473 | 20.505 |
| 600 | 0.561 | 2.23 | 8.56 | 8.58 | 24.08 | 1.711 | 21.631 |
| 700 | 0.552 | 2.44 | 8.70 | 8.65 | 24.55 | 1.954 | 22.434 |
| 800 | 0.546 | 2.60 | 8.79 | 8.69 | 24.87 | 2.201 | 23.024 |
| 900 | 0.542 | 2.71 | 8.86 | 8.72 | 25.11 | 2.451 | 23.470 |
| 1000 | 0.538 | 2.80 | 8.92 | 8.74 | 25.29 | 2.703 | 23.816 |

Under 30 K the mesh is too coarse for the few modes that count.

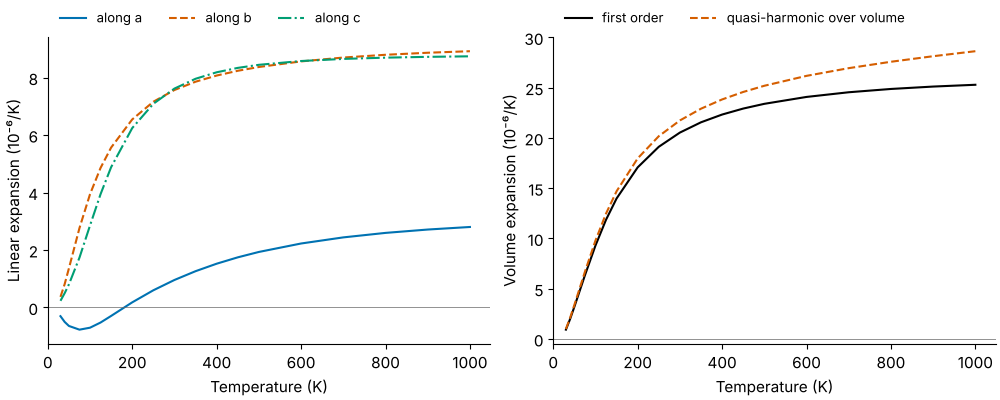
The coefficients of thermal expansion of S2, along the conventional cell's axes to first order (left) and of its volume (right). The quasi-harmonic curve ends where its least free energy leaves the volumes in the fit, or at 1,000 K.

### The quasi-harmonic approximation over volume

At each of these volumes the cell's shape and the atoms were relaxed in the static potential, and the phonons were calculated again. Energies are in meV per atom, the static one being measured from the static minimum.

| Change (%) | Volume (Å³/atom) | Static energy | Static pressure (GPa) | Lowest mode (THz) | Mean (THz) | Phonons' free energy at 0 K | 300 K | 600 K | 900 K | In the fit |
| --- | --- | --- | --- | --- | --- | --- | --- | --- | --- | --- |
| −3.5 | 11.854 | 3.42 | 2.660 | 0.46 | 15.193 | 94.25 | 72.79 | 2.00 | −102.67 | yes |
| −2.0 | 12.038 | 1.08 | 1.437 | 0.46 | 15.098 | 93.66 | 71.89 | 0.52 | −104.79 | yes |
| −1.0 | 12.161 | 0.26 | 0.696 | 0.46 | 15.038 | 93.29 | 71.31 | −0.45 | −106.18 | yes |
| 0.0 | 12.283 | 0.00 | 0.000 | 0.45 | 14.982 | 92.94 | 70.78 | −1.33 | −107.45 | yes |
| 1.0 | 12.406 | 0.25 | −0.655 | 0.46 | 14.927 | 92.60 | 70.25 | −2.21 | −108.71 | yes |
| 2.0 | 12.529 | 0.99 | −1.269 | 0.45 | 14.874 | 92.27 | 69.74 | −3.07 | −109.94 | yes |
| 3.5 | 12.713 | 2.95 | −2.122 | 0.45 | 14.797 | 91.79 | 68.98 | −4.35 | −111.78 | yes |
| 5.0 | 12.898 | 5.85 | −2.901 | 0.44 | 14.722 | 91.33 | 68.22 | −5.62 | −113.62 | yes |
| 7.0 | 13.143 | 11.02 | −3.834 | 0.44 | 14.627 | 90.74 | 67.24 | −7.31 | −116.06 | yes |
| 9.5 | 13.450 | 19.36 | −4.826 | 0.42 | 14.518 | 90.06 | 66.00 | −9.48 | −119.21 | yes |

The static energy is fitted by a third-order Birch–Murnaghan curve, which gives the calculated pressures within 0.02 GPa, and the phonons' free energy by a parabola, which misses it at 300 K by at most 0.041 meV per atom. Their sum F is least at the equilibrium volume. There B = V·∂²F/∂V², α = (∂s/∂V)/B with s the entropy, and Cp = Cv + T·V·B·α².

| T (K) | Volume (Å³/atom) | B (GPa) | α volume (10⁻⁶/K) | The same to first order | Cp (J/(K mol of atoms)) |
| --- | --- | --- | --- | --- | --- |
| 0 | 12.3669 | 66.5 | 0.0 | 0.0 | 0.000 |
| 50 | 12.3673 | 66.5 | 3.4 | 3.2 | 2.161 |
| 75 | 12.3689 | 66.4 | 6.7 | 6.3 | 4.327 |
| 100 | 12.3717 | 66.3 | 9.8 | 9.3 | 6.428 |
| 125 | 12.3749 | 66.2 | 12.5 | 11.9 | 8.322 |
| 150 | 12.3793 | 66.0 | 14.7 | 14.0 | 9.988 |
| 200 | 12.3893 | 65.7 | 18.0 | 17.1 | 12.719 |
| 250 | 12.4013 | 65.4 | 20.2 | 19.1 | 14.828 |
| 300 | 12.4144 | 65.0 | 21.7 | 20.5 | 16.491 |
| 350 | 12.4280 | 64.6 | 22.9 | 21.6 | 17.825 |
| 400 | 12.4428 | 64.3 | 23.8 | 22.3 | 18.910 |
| 450 | 12.4580 | 63.9 | 24.6 | 22.9 | 19.799 |
| 500 | 12.4731 | 63.5 | 25.2 | 23.4 | 20.534 |
| 600 | 12.5055 | 62.7 | 26.2 | 24.1 | 21.659 |
| 700 | 12.5386 | 61.9 | 26.9 | 24.5 | 22.462 |
| 800 | 12.5729 | 61.2 | 27.6 | 24.9 | 23.053 |
| 900 | 12.6081 | 60.4 | 28.1 | 25.1 | 23.502 |
| 1000 | 12.6440 | 59.6 | 28.6 | 25.3 | 23.852 |

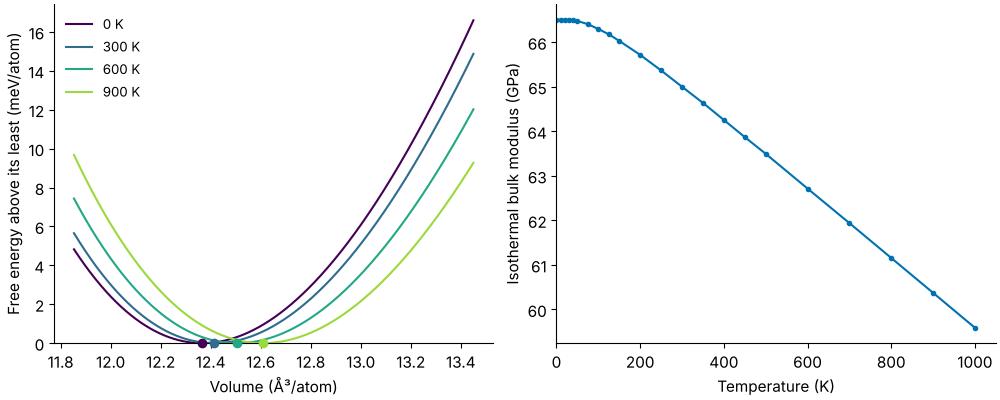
The fitted quasi-harmonic free energy of S2 against volume, each curve measured from its own lowest value, with a dot on each minimum that lies inside the range (left). The bulk modulus is the curvature at the minimum (right).

### Error bars

The first-order calculation was repeated with a supercell of 1392 atoms, a mesh of 8×8×6 and strains of ±1.0%. Its lowest mode is 0.56 THz. At 300 K the two runs give the following.

| Run | α along a (10⁻⁶/K) | along b | along c | α volume | γ = αBV/Cv | Static B (GPa) | Cp (J/(K mol of atoms)) | Entropy (J/(K mol of atoms)) |
| --- | --- | --- | --- | --- | --- | --- | --- | --- |
| Main | 0.96 | 7.57 | 7.62 | 20.53 | 0.63 | 67.50 | 16.46 | 16.10 |
| Repeated | 0.98 | 7.84 | 7.68 | 20.81 | 0.63 | 67.44 | 16.46 | 16.10 |

The fit over volume was repeated without an outer volume.

| Fit | B (GPa) | α volume (10⁻⁶/K) |
| --- | --- | --- |
| All volumes | 65.00 | 21.74 |
| Without the smallest | 64.68 | 21.36 |
| Without the largest | 65.40 | 21.58 |

The potential was tested against r²SCAN+rVV10 (with 2 of the cell's spins up and 2 down, and U = 1.90 eV on V, from the calculation of U) in a cell of 24 atoms of S2, at rest and with every atom moved at random by about 0.06 Å along each axis, one way and then the opposite way. The part of the forces that changes sign is harmonic, and the part that keeps its sign is anharmonic.

| Part | DFT's rms force (eV/Å) | The potential's over DFT's, by least squares | Rms miss |
| --- | --- | --- | --- |
| Harmonic | 2.1293 | 1.03 | 6% |
| Anharmonic | 0.9779 | 1.06 | 15% |

Scaling each set of constants to match DFT gives a further row. The expansion goes as the cubic constants over the square of the harmonic ones, γ as their plain ratio, B as the harmonic ones, and the entropy as −1.5R times their logarithm.

| Value | Source | Arithmetic | Change |
| --- | --- | --- | --- |
| Volume expansion, first order (10⁻⁶/K) | supercell, mesh and strain | 20.81 − 20.53 | 0.28 |
| Volume expansion, first order (10⁻⁶/K) | the two theories | 21.74 − 20.53 | 1.21 |
| Volume expansion, first order (10⁻⁶/K) | the potential against DFT | 20.53 × (1.03²/1.06 − 1) | 0.02 |
| Volume expansion, quasi-harmonic over volume (10⁻⁶/K) | the two theories | 20.53 − 21.74 | −1.21 |
| Volume expansion, quasi-harmonic over volume (10⁻⁶/K) | the fit's range | 21.36 − 21.74 | −0.38 |
| Volume expansion, quasi-harmonic over volume (10⁻⁶/K) | the potential against DFT | 21.74 × (1.03²/1.06 − 1) | 0.02 |
| Grüneisen parameter, αBV/Cv | supercell, mesh and strain | 0.63 − 0.63 | 0.00 |
| Grüneisen parameter, αBV/Cv | the two theories | 1.21 × 0.0305, which is BV/Cv in 10⁶ K | 0.04 |
| Grüneisen parameter, αBV/Cv | the potential against DFT | 0.63 × (1.03/1.06 − 1) | −0.02 |
| Cp (J/(K mol of atoms)) | supercell, mesh and strain | 16.46 − 16.46 | 0.00 |
| Cp (J/(K mol of atoms)) | the expansion's bar | 2 × 1.24/22.13 × 0.07, which is Cp − Cv; 22.13 is the sum of the principal expansions without their signs | 0.01 |
| Vibrational entropy (J/(K mol of atoms)) | supercell, mesh and strain | 16.10 − 16.10 | 0.00 |
| Vibrational entropy (J/(K mol of atoms)) | the potential against DFT | 1.5R × ln 1.03 | 0.37 |
| Static bulk modulus (GPa) | supercell, mesh and strain | 67.44 − 67.50 | −0.06 |
| Static bulk modulus (GPa) | the potential against DFT | 67.50 × (1/1.03 − 1) | −1.97 |
| Bulk modulus, quasi-harmonic over volume (GPa) | the fit's range | 65.40 − 65.00 | 0.40 |
| Bulk modulus, quasi-harmonic over volume (GPa) | the potential against DFT | 65.00 × (1/1.03 − 1) | −1.89 |

A value's bar is the root of the sum of the squares of its changes, and at least one in the last place that is printed.

## The polymorph's values

| At 300 K | Value | Error bar | The bar covers |
| --- | --- | --- | --- |
| Volume expansion, first order (10⁻⁶/K) | 20.5 | ±1.2 | supercell, mesh and strain; the two theories; the potential against DFT |
| Volume expansion, quasi-harmonic over volume (10⁻⁶/K) | 21.7 | ±1.3 | the two theories; the fit's range; the potential against DFT |
| Grüneisen parameter, αBV/Cv | 0.63 | ±0.04 | supercell, mesh and strain; the two theories; the potential against DFT |
| Cp (J/(K mol of atoms)) | 16.46 | ±0.01 | supercell, mesh and strain; the expansion's bar |
| Vibrational entropy (J/(K mol of atoms)) | 16.10 | ±0.37 | supercell, mesh and strain; the potential against DFT |
| Static bulk modulus (GPa) | 67.5 | ±2.0 | supercell, mesh and strain; the potential against DFT |
| Bulk modulus, quasi-harmonic over volume (GPa) | 65.0 | ±1.9 | the fit's range; the potential against DFT |
| Cp (J/(g K)) | 0.696 | ±0.001 | supercell, mesh and strain; the expansion's bar |
| Debye temperature of the hot limit, from the mean square frequency (K) | 1151 | not calculated | nothing |

The linear expansion of S2 at 300 K, to first order and in 10⁻⁶/K, is:

| Run | Along a | Along b | Along c | Least principal value | Middle | Greatest |
| --- | --- | --- | --- | --- | --- | --- |
| Main | 1.0 | 7.6 | 7.6 | −0.8 | 5.3 | 16.1 |
| Repeated with other settings | 1.0 | 7.8 | 7.7 | −0.7 | 5.3 | 16.2 |

No bar covers anharmonicity beyond the quasi-harmonic level or the functional's error. The test against DFT enters only as overall ratios of the forces in a fixed cell, and strains nothing, so the potential's error can be far over these bars, most of all in the bulk modulus. The potential has no spins, so magnetic order, its heat capacity and its coupling to the lattice are left out. No separate long-range electric term is added to the phonons, so the splitting of longitudinal from transverse optical modes is missing at Γ and rough near it. Values above room temperature assume that the phase survives.
